# The orderings of ZnSb12O19 on framework F2

The nominal charges in ZnSb12O19 are Zn +2, Sb +3 and O -2. This lists ways in which its elements can be arranged on one framework, each relaxed, atoms and cell together. These energies come from a learned interatomic potential, not from DFT, and are for static structures at zero pressure.

Framework F2 was taken from state S98. In its cell of 64 atoms, Zn and Sb share sites, which gives 325 arrangements. With the shared sites taken as alike it has space group P1, and 1 symmetry operations map the cell on itself. Symmetry leaves 325 distinct ones, and all were relaxed. In 15 the atoms left the framework as they relaxed.

The mean cell, in Å and degrees: a 9.754, b 9.898, c 11.901, α 72.8, β 77.5, γ 82.1
Its other atoms, in fractional coordinates:
O 0.726 0.252 0.098
O 0.954 0.119 0.224
O 0.184 0.118 0.329
O 0.232 0.998 0.029
O 0.793 0.943 0.966
O 0.748 0.960 0.216
O 0.023 0.823 0.409
O 0.048 0.819 0.173
O 0.617 0.770 0.981
O 0.740 0.707 0.186
O 0.737 0.458 0.382
O 0.978 0.551 0.427
O 0.246 0.626 0.355
O 0.332 0.710 0.107
O 0.452 0.252 0.215
O 0.316 0.308 0.419
O 0.996 0.369 0.272
O 0.526 0.498 0.055
O 0.508 0.521 0.290
O 0.698 0.275 0.626
O 0.942 0.133 0.733
O 0.185 0.086 0.813
O 0.230 0.037 0.567
O 0.772 0.910 0.512
O 0.725 0.976 0.744
O 0.088 0.816 0.922
O 0.023 0.834 0.638
O 0.540 0.745 0.582
O 0.675 0.729 0.751
O 0.776 0.455 0.855
O 0.019 0.552 0.904
O 0.276 0.562 0.954
O 0.282 0.761 0.518
O 0.395 0.263 0.699
O 0.292 0.291 0.913
O 0.050 0.367 0.754
O 0.473 0.508 0.556
O 0.519 0.478 0.809
The shared sites:
1 0.036 0.988 0.976
2 0.642 0.882 0.100
3 0.118 0.625 0.499
4 0.916 0.377 0.431
5 0.350 0.121 0.392
6 0.104 0.236 0.195
7 0.884 0.770 0.308
8 0.754 0.136 0.250
9 0.240 0.846 0.193
10 0.547 0.304 0.047
11 0.478 0.696 0.452
12 0.701 0.509 0.216
13 0.339 0.465 0.261
14 0.959 0.971 0.500
15 0.602 0.896 0.631
16 0.086 0.618 0.018
17 0.951 0.377 0.906
18 0.356 0.118 0.868
19 0.123 0.225 0.670
20 0.795 0.799 0.857
21 0.744 0.157 0.774
22 0.215 0.842 0.660
23 0.529 0.317 0.542
24 0.442 0.674 0.958
25 0.696 0.537 0.707
26 0.328 0.466 0.787

Each line gives the elements on the shared sites in that order, the space group before relaxing if it isn't P1, the number of arrangements that symmetry makes the same as this one, the relaxed volume in Å³/atom, and the energy in meV per atom above the lowest state of ZnSb12O19 that the search found. These are the 100 lowest of the 325, in no order.

Zn Sb Zn Sb Sb Sb Sb Sb Sb Sb Sb Sb Sb Sb Sb Sb Sb Sb Sb Sb Sb Sb Sb Sb Sb Sb, ×1, 16.92, +26.7
Sb Sb Sb Sb Sb Sb Zn Sb Sb Sb Sb Sb Sb Sb Sb Sb Sb Sb Sb Sb Sb Sb Sb Zn Sb Sb, ×1, 16.67, +14.2
Sb Sb Sb Sb Sb Sb Sb Sb Sb Sb Sb Sb Sb Sb Sb Sb Sb Sb Zn Zn Sb Sb Sb Sb Sb Sb, ×1, 16.00, +26.1
Sb Sb Zn Sb Sb Sb Sb Sb Zn Sb Sb Sb Sb Sb Sb Sb Sb Sb Sb Sb Sb Sb Sb Sb Sb Sb, ×1, 16.75, +33.4
Sb Sb Sb Sb Sb Sb Sb Sb Sb Sb Sb Sb Sb Sb Sb Sb Sb Sb Sb Zn Zn Sb Sb Sb Sb Sb, ×1, 16.23, +23.0
Sb Sb Sb Sb Sb Sb Zn Sb Sb Sb Sb Sb Sb Sb Sb Sb Sb Zn Sb Sb Sb Sb Sb Sb Sb Sb, ×1, 16.96, +30.8
Sb Sb Sb Sb Sb Sb Sb Sb Zn Sb Sb Sb Zn Sb Sb Sb Sb Sb Sb Sb Sb Sb Sb Sb Sb Sb, ×1, 16.64, +32.2
Sb Sb Sb Sb Zn Sb Zn Sb Sb Sb Sb Sb Sb Sb Sb Sb Sb Sb Sb Sb Sb Sb Sb Sb Sb Sb, ×1, 16.93, +26.5
Sb Sb Sb Sb Sb Sb Sb Sb Sb Sb Sb Zn Sb Sb Sb Sb Sb Sb Sb Sb Zn Sb Sb Sb Sb Sb, ×1, 16.54, +34.4
Sb Sb Sb Sb Sb Sb Sb Sb Sb Sb Zn Sb Sb Zn Sb Sb Sb Sb Sb Sb Sb Sb Sb Sb Sb Sb, ×1, 16.55, +33.4
Sb Sb Sb Sb Sb Sb Sb Zn Sb Sb Sb Sb Sb Sb Sb Sb Sb Sb Sb Zn Sb Sb Sb Sb Sb Sb, ×1, 16.07, +27.6
Sb Sb Sb Sb Sb Sb Sb Sb Sb Sb Sb Zn Sb Sb Sb Sb Sb Sb Zn Sb Sb Sb Sb Sb Sb Sb, ×1, 16.51, +34.0
Zn Sb Sb Sb Sb Sb Sb Sb Sb Sb Sb Sb Zn Sb Sb Sb Sb Sb Sb Sb Sb Sb Sb Sb Sb Sb, ×1, 16.62, +34.0
Sb Sb Sb Sb Sb Sb Sb Sb Sb Sb Sb Sb Sb Zn Sb Sb Sb Sb Sb Zn Sb Sb Sb Sb Sb Sb, ×1, 16.50, +28.0
Zn Sb Sb Sb Sb Zn Sb Sb Sb Sb Sb Sb Sb Sb Sb Sb Sb Sb Sb Sb Sb Sb Sb Sb Sb Sb, ×1, 15.96, +23.9
Sb Sb Sb Sb Sb Sb Zn Sb Sb Sb Sb Sb Sb Sb Sb Sb Sb Sb Sb Sb Sb Sb Sb Sb Zn Sb, ×1, 16.67, +26.5
Zn Zn Sb Sb Sb Sb Sb Sb Sb Sb Sb Sb Sb Sb Sb Sb Sb Sb Sb Sb Sb Sb Sb Sb Sb Sb, ×1, 17.10, +31.4
Zn Sb Sb Sb Sb Sb Sb Sb Sb Sb Sb Sb Sb Sb Sb Sb Sb Sb Sb Zn Sb Sb Sb Sb Sb Sb, ×1, 16.69, +18.7
Sb Sb Zn Sb Sb Sb Sb Sb Sb Sb Sb Sb Sb Sb Sb Sb Sb Sb Sb Sb Zn Sb Sb Sb Sb Sb, ×1, 16.65, +32.5
Sb Sb Sb Sb Sb Sb Sb Zn Sb Sb Sb Sb Zn Sb Sb Sb Sb Sb Sb Sb Sb Sb Sb Sb Sb Sb, ×1, 16.59, +34.4
Sb Sb Sb Sb Sb Sb Sb Sb Sb Zn Sb Sb Sb Sb Sb Sb Sb Sb Zn Sb Sb Sb Sb Sb Sb Sb, ×1, 16.01, +25.6
Sb Sb Sb Sb Sb Sb Sb Sb Zn Sb Sb Sb Sb Sb Sb Sb Sb Sb Sb Zn Sb Sb Sb Sb Sb Sb, ×1, 16.25, +28.2
Sb Sb Sb Sb Sb Sb Sb Sb Sb Sb Sb Sb Sb Sb Sb Sb Zn Sb Sb Zn Sb Sb Sb Sb Sb Sb, ×1, 16.66, +28.1
Sb Sb Zn Sb Sb Sb Sb Sb Sb Sb Sb Sb Sb Sb Sb Sb Sb Sb Zn Sb Sb Sb Sb Sb Sb Sb, ×1, 16.24, +22.4
Sb Sb Sb Sb Sb Zn Sb Sb Sb Sb Sb Sb Sb Sb Sb Sb Sb Sb Zn Sb Sb Sb Sb Sb Sb Sb, ×1, 15.98, +34.1
Sb Sb Sb Sb Sb Sb Sb Sb Sb Sb Sb Sb Sb Sb Zn Sb Sb Sb Sb Sb Zn Sb Sb Sb Sb Sb, ×1, 16.68, +21.8
Sb Sb Sb Sb Sb Sb Sb Sb Sb Sb Sb Sb Zn Sb Sb Sb Sb Sb Zn Sb Sb Sb Sb Sb Sb Sb, ×1, 16.24, +31.4
Sb Sb Sb Zn Sb Sb Sb Sb Sb Sb Sb Sb Sb Sb Sb Sb Sb Sb Zn Sb Sb Sb Sb Sb Sb Sb, ×1, 16.55, +26.7
Sb Sb Sb Sb Sb Sb Zn Sb Sb Sb Sb Sb Sb Sb Sb Sb Sb Sb Sb Sb Sb Zn Sb Sb Sb Sb, ×1, 16.79, +29.3
Zn Sb Sb Sb Sb Sb Sb Sb Sb Sb Sb Zn Sb Sb Sb Sb Sb Sb Sb Sb Sb Sb Sb Sb Sb Sb, ×1, 16.77, +32.5
Zn Sb Sb Sb Sb Sb Sb Sb Sb Sb Sb Sb Sb Sb Sb Sb Sb Sb Sb Sb Sb Sb Zn Sb Sb Sb, ×1, 16.66, +31.5
Sb Sb Zn Sb Sb Sb Sb Sb Sb Sb Sb Sb Sb Zn Sb Sb Sb Sb Sb Sb Sb Sb Sb Sb Sb Sb, ×1, 16.18, +34.6
Sb Sb Sb Sb Sb Sb Sb Sb Sb Zn Sb Sb Sb Sb Sb Sb Sb Sb Sb Zn Sb Sb Sb Sb Sb Sb, ×1, 16.13, +24.9
Zn Sb Sb Sb Sb Sb Sb Sb Sb Sb Sb Sb Sb Sb Sb Zn Sb Sb Sb Sb Sb Sb Sb Sb Sb Sb, ×1, 17.05, +24.7, left the framework
Sb Sb Zn Sb Sb Sb Sb Sb Sb Sb Sb Sb Sb Sb Sb Sb Sb Sb Sb Zn Sb Sb Sb Sb Sb Sb, ×1, 16.84, +28.9
Sb Sb Sb Sb Sb Sb Sb Sb Sb Sb Sb Sb Sb Sb Sb Sb Zn Sb Sb Sb Zn Sb Sb Sb Sb Sb, ×1, 16.39, +27.5, left the framework
Zn Sb Sb Sb Sb Sb Sb Sb Sb Sb Sb Sb Sb Sb Sb Sb Sb Sb Zn Sb Sb Sb Sb Sb Sb Sb, ×1, 16.54, +34.8
Sb Sb Sb Sb Sb Sb Sb Sb Zn Sb Sb Sb Sb Zn Sb Sb Sb Sb Sb Sb Sb Sb Sb Sb Sb Sb, ×1, 16.71, +34.0
Sb Sb Sb Sb Sb Sb Sb Sb Sb Sb Zn Sb Zn Sb Sb Sb Sb Sb Sb Sb Sb Sb Sb Sb Sb Sb, ×1, 16.87, +30.8
Zn Sb Sb Sb Sb Sb Sb Zn Sb Sb Sb Sb Sb Sb Sb Sb Sb Sb Sb Sb Sb Sb Sb Sb Sb Sb, ×1, 16.71, +22.5
Zn Sb Sb Sb Sb Sb Sb Sb Sb Sb Sb Sb Sb Zn Sb Sb Sb Sb Sb Sb Sb Sb Sb Sb Sb Sb, ×1, 16.86, +23.7
Sb Sb Sb Sb Sb Sb Sb Sb Sb Sb Sb Sb Zn Sb Sb Sb Sb Sb Sb Zn Sb Sb Sb Sb Sb Sb, ×1, 16.72, +28.8
Sb Sb Zn Sb Sb Sb Sb Sb Sb Sb Sb Zn Sb Sb Sb Sb Sb Sb Sb Sb Sb Sb Sb Sb Sb Sb, ×1, 16.46, +30.7
Sb Sb Zn Sb Sb Sb Sb Sb Sb Sb Sb Sb Sb Sb Sb Sb Sb Sb Sb Sb Sb Sb Zn Sb Sb Sb, ×1, 16.28, +28.0
Sb Sb Sb Zn Sb Sb Sb Sb Sb Sb Sb Sb Sb Sb Sb Sb Sb Sb Sb Zn Sb Sb Sb Sb Sb Sb, ×1, 16.44, +34.4
Sb Zn Sb Sb Sb Sb Sb Sb Sb Sb Sb Sb Sb Sb Sb Sb Sb Sb Sb Zn Sb Sb Sb Sb Sb Sb, ×1, 16.68, +34.9
Sb Sb Sb Sb Sb Sb Sb Sb Sb Sb Sb Zn Sb Sb Sb Sb Sb Sb Sb Sb Sb Sb Zn Sb Sb Sb, ×1, 16.43, +29.5
Sb Sb Sb Sb Sb Sb Sb Sb Sb Sb Sb Sb Sb Sb Sb Sb Sb Sb Zn Sb Zn Sb Sb Sb Sb Sb, ×1, 16.39, +29.7
Sb Sb Sb Sb Sb Sb Sb Zn Sb Sb Sb Sb Sb Zn Sb Sb Sb Sb Sb Sb Sb Sb Sb Sb Sb Sb, ×1, 16.33, +31.1
Sb Sb Sb Sb Sb Sb Sb Sb Sb Sb Zn Sb Sb Sb Sb Sb Sb Sb Sb Zn Sb Sb Sb Sb Sb Sb, ×1, 16.46, +34.2
Zn Sb Sb Sb Sb Sb Sb Sb Sb Sb Sb Sb Sb Sb Sb Sb Zn Sb Sb Sb Sb Sb Sb Sb Sb Sb, ×1, 16.96, +33.0
Sb Sb Sb Sb Sb Sb Zn Sb Sb Sb Sb Sb Sb Sb Sb Sb Sb Sb Sb Sb Sb Sb Sb Sb Sb Zn, ×1, 16.81, +26.8
Sb Sb Sb Sb Sb Sb Sb Sb Sb Sb Sb Sb Sb Zn Sb Sb Sb Sb Zn Sb Sb Sb Sb Sb Sb Sb, ×1, 16.24, +28.4
Sb Sb Sb Sb Sb Sb Sb Sb Sb Sb Sb Sb Sb Zn Sb Sb Sb Sb Sb Sb Zn Sb Sb Sb Sb Sb, ×1, 16.55, +32.8
Sb Sb Sb Sb Sb Sb Sb Zn Sb Sb Sb Sb Sb Sb Sb Sb Sb Sb Zn Sb Sb Sb Sb Sb Sb Sb, ×1, 16.40, +30.5
Sb Sb Sb Sb Sb Sb Sb Sb Sb Sb Sb Sb Sb Sb Sb Sb Sb Sb Sb Zn Sb Sb Zn Sb Sb Sb, ×1, 16.36, +32.3
Sb Sb Sb Sb Sb Sb Sb Sb Sb Sb Sb Zn Sb Sb Sb Sb Sb Sb Sb Zn Sb Sb Sb Sb Sb Sb, ×1, 16.48, +32.8
Sb Sb Zn Sb Sb Sb Sb Sb Sb Sb Sb Sb Zn Sb Sb Sb Sb Sb Sb Sb Sb Sb Sb Sb Sb Sb, ×1, 16.44, +34.7
Sb Sb Sb Sb Sb Sb Sb Zn Sb Sb Sb Sb Sb Sb Sb Sb Sb Sb Sb Sb Zn Sb Sb Sb Sb Sb, ×1, 16.55, +17.9
Sb Sb Sb Sb Sb Sb Zn Sb Sb Zn Sb Sb Sb Sb Sb Sb Sb Sb Sb Sb Sb Sb Sb Sb Sb Sb, ×1, 16.54, +24.5
Zn Sb Sb Sb Sb Sb Sb Sb Sb Sb Sb Sb Sb Sb Sb Sb Sb Sb Sb Sb Sb Sb Sb Zn Sb Sb, ×1, 16.85, +28.4
Sb Sb Zn Sb Sb Sb Zn Sb Sb Sb Sb Sb Sb Sb Sb Sb Sb Sb Sb Sb Sb Sb Sb Sb Sb Sb, ×1, 16.93, +25.3
Sb Sb Sb Sb Sb Sb Sb Sb Sb Sb Sb Sb Zn Sb Sb Sb Sb Sb Sb Sb Sb Sb Sb Sb Sb Zn, ×1, 16.57, +34.9
Sb Sb Sb Sb Sb Sb Sb Zn Sb Sb Sb Sb Sb Sb Sb Sb Sb Sb Sb Sb Sb Zn Sb Sb Sb Sb, ×1, 16.37, +31.7, left the framework
Sb Sb Sb Sb Sb Sb Sb Sb Sb Sb Sb Sb Sb Sb Sb Sb Sb Sb Zn Sb Sb Zn Sb Sb Sb Sb, ×1, 16.39, +27.8
Sb Sb Sb Sb Sb Sb Sb Sb Sb Sb Sb Sb Sb Sb Sb Sb Sb Sb Sb Sb Zn Zn Sb Sb Sb Sb, ×1, 16.62, +33.9
Sb Sb Sb Sb Sb Zn Zn Sb Sb Sb Sb Sb Sb Sb Sb Sb Sb Sb Sb Sb Sb Sb Sb Sb Sb Sb, ×1, 16.83, +28.9
Sb Sb Sb Sb Sb Sb Zn Sb Sb Sb Sb Sb Zn Sb Sb Sb Sb Sb Sb Sb Sb Sb Sb Sb Sb Sb, ×1, 17.03, +17.1
Sb Sb Sb Zn Sb Sb Zn Sb Sb Sb Sb Sb Sb Sb Sb Sb Sb Sb Sb Sb Sb Sb Sb Sb Sb Sb, ×1, 16.72, +26.3
Sb Sb Sb Sb Sb Sb Zn Sb Sb Sb Sb Sb Sb Sb Zn Sb Sb Sb Sb Sb Sb Sb Sb Sb Sb Sb, ×1, 16.82, +25.6
Sb Sb Sb Sb Sb Sb Zn Sb Sb Sb Sb Sb Sb Sb Sb Sb Sb Sb Sb Zn Sb Sb Sb Sb Sb Sb, ×1, 16.60, +9.5
Sb Sb Sb Sb Sb Sb Sb Zn Sb Sb Sb Sb Sb Sb Sb Sb Sb Zn Sb Sb Sb Sb Sb Sb Sb Sb, ×1, 16.39, +32.2
Sb Zn Sb Sb Sb Sb Zn Sb Sb Sb Sb Sb Sb Sb Sb Sb Sb Sb Sb Sb Sb Sb Sb Sb Sb Sb, ×1, 17.02, +29.8
Sb Sb Sb Sb Sb Sb Sb Sb Sb Sb Sb Sb Sb Zn Sb Sb Sb Sb Sb Sb Sb Sb Sb Sb Zn Sb, ×1, 16.63, +33.2
Sb Sb Sb Sb Zn Sb Sb Sb Sb Sb Sb Sb Sb Zn Sb Sb Sb Sb Sb Sb Sb Sb Sb Sb Sb Sb, ×1, 16.72, +33.8
Sb Sb Sb Sb Sb Sb Zn Sb Sb Sb Zn Sb Sb Sb Sb Sb Sb Sb Sb Sb Sb Sb Sb Sb Sb Sb, ×1, 16.76, +30.0
Sb Sb Sb Sb Sb Sb Sb Sb Sb Sb Sb Sb Sb Sb Sb Sb Sb Sb Zn Sb Sb Sb Sb Zn Sb Sb, ×1, 16.51, +24.8
Sb Sb Sb Sb Sb Sb Sb Sb Sb Sb Sb Sb Sb Sb Sb Sb Sb Sb Sb Zn Sb Sb Sb Sb Sb Zn, ×1, 16.31, +27.7
Sb Sb Sb Sb Sb Sb Sb Zn Sb Sb Sb Sb Sb Sb Sb Sb Sb Sb Sb Sb Sb Sb Sb Zn Sb Sb, ×1, 17.06, +34.9
Sb Sb Sb Sb Sb Sb Sb Sb Sb Sb Sb Sb Sb Sb Sb Sb Sb Sb Zn Sb Sb Sb Sb Sb Zn Sb, ×1, 16.47, +29.0
Zn Sb Sb Sb Sb Sb Sb Sb Sb Sb Sb Sb Sb Sb Sb Sb Sb Sb Sb Sb Sb Zn Sb Sb Sb Sb, ×1, 16.78, +29.5
Sb Sb Sb Sb Sb Sb Sb Sb Sb Sb Sb Sb Sb Zn Sb Sb Sb Sb Sb Sb Sb Sb Sb Zn Sb Sb, ×1, 16.62, +27.1
Sb Sb Sb Sb Sb Sb Zn Sb Sb Sb Sb Zn Sb Sb Sb Sb Sb Sb Sb Sb Sb Sb Sb Sb Sb Sb, ×1, 16.92, +22.9
Sb Sb Sb Sb Sb Sb Zn Sb Sb Sb Sb Sb Sb Sb Sb Sb Sb Sb Sb Sb Sb Sb Zn Sb Sb Sb, ×1, 16.57, +21.6
Sb Sb Sb Sb Sb Sb Sb Sb Sb Sb Sb Sb Sb Sb Sb Sb Sb Sb Sb Zn Sb Sb Sb Zn Sb Sb, ×1, 16.54, +27.3
Sb Sb Sb Sb Sb Sb Zn Sb Sb Sb Sb Sb Sb Sb Sb Zn Sb Sb Sb Sb Sb Sb Sb Sb Sb Sb, ×1, 16.70, +28.9
Sb Sb Sb Sb Sb Sb Zn Sb Sb Sb Sb Sb Sb Sb Sb Sb Sb Sb Zn Sb Sb Sb Sb Sb Sb Sb, ×1, 16.32, +18.2
Sb Sb Sb Sb Sb Sb Zn Sb Sb Sb Sb Sb Sb Sb Sb Sb Sb Sb Sb Sb Zn Sb Sb Sb Sb Sb, ×1, 16.83, +26.2
Sb Sb Sb Sb Sb Sb Zn Zn Sb Sb Sb Sb Sb Sb Sb Sb Sb Sb Sb Sb Sb Sb Sb Sb Sb Sb, ×1, 17.09, +26.9
Sb Sb Sb Sb Sb Sb Sb Sb Sb Sb Sb Sb Sb Sb Sb Sb Sb Zn Sb Zn Sb Sb Sb Sb Sb Sb, ×1, 16.91, +32.0
Sb Sb Sb Sb Sb Sb Sb Sb Sb Sb Sb Sb Sb Sb Sb Sb Sb Sb Zn Sb Sb Sb Sb Sb Sb Zn, ×1, 16.39, +33.7
Sb Sb Sb Sb Sb Sb Sb Sb Sb Sb Sb Zn Sb Sb Sb Sb Sb Sb Sb Sb Sb Sb Sb Zn Sb Sb, ×1, 16.78, +33.4
Sb Sb Sb Sb Sb Sb Zn Sb Sb Sb Sb Sb Sb Zn Sb Sb Sb Sb Sb Sb Sb Sb Sb Sb Sb Sb, ×1, 16.66, +23.7
Sb Sb Sb Sb Sb Sb Sb Sb Sb Sb Sb Sb Sb Sb Sb Sb Sb Sb Sb Zn Sb Sb Sb Sb Zn Sb, ×1, 16.34, +31.1
Sb Sb Sb Sb Sb Sb Sb Sb Sb Sb Sb Sb Sb Sb Sb Sb Sb Sb Sb Sb Zn Sb Sb Sb Sb Zn, ×1, 16.73, +29.5
Zn Sb Sb Sb Sb Sb Zn Sb Sb Sb Sb Sb Sb Sb Sb Sb Sb Sb Sb Sb Sb Sb Sb Sb Sb Sb, ×1, 16.80, +21.0
Sb Sb Zn Sb Sb Sb Sb Sb Sb Sb Sb Sb Sb Sb Sb Sb Sb Sb Sb Sb Sb Sb Sb Zn Sb Sb, ×1, 16.75, +25.4
Sb Sb Sb Sb Sb Sb Zn Sb Zn Sb Sb Sb Sb Sb Sb Sb Sb Sb Sb Sb Sb Sb Sb Sb Sb Sb, ×1, 16.69, +25.6
Sb Sb Sb Sb Sb Sb Zn Sb Sb Sb Sb Sb Sb Sb Sb Sb Zn Sb Sb Sb Sb Sb Sb Sb Sb Sb, ×1, 16.79, +26.7
Sb Sb Sb Sb Sb Sb Sb Sb Sb Sb Sb Sb Sb Sb Sb Sb Sb Sb Sb Zn Sb Zn Sb Sb Sb Sb, ×1, 16.34, +26.2

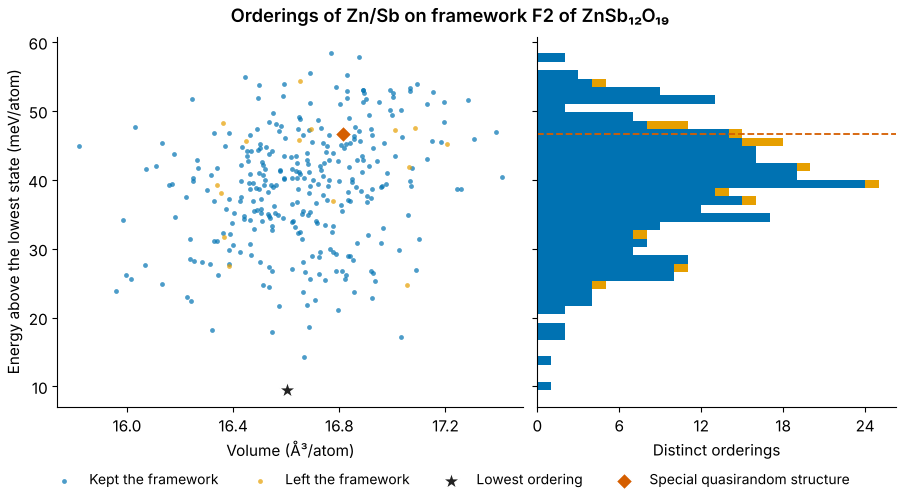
The 325 distinct orderings of Zn/Sb in the 64-atom cell of framework F2 lie from +9.5 to +58.4 meV/atom once relaxed. The special quasirandom structure lies at +46.7. The mean over all arrangements is +38.9. In 15 the atoms left the framework.
